# X-ray absorption at the K edges: Er3Bi8Sb, polymorph F1

Er3Bi8Sb is treated as an alloy, with no charges.

At a K edge an X-ray lifts a 1s electron into the empty states that have p character at the same atom. The edge's place follows the atom's charge, and its shape the neighbours' arrangement, so it is a fingerprint of the site that needs no long-range order. An electron-loss spectrum at small angles has the same shape.

The hole pulls those states down, so it is put in. For each absorbing site a supercell is converged in r²SCAN at a cutoff of 450 eV, with the atoms held and one electron taken from that atom's 1s shell. With that density held, many more bands are found on a mesh at least as fine, and VASP sums the dipole transitions into the imaginary permittivity ε₂. It prints that multiplied by the factor CH_AMPLIFICATION, and the cross-section is σ = ωε₂V/c, with V the supercell's volume.

A transition's energy is the cost of making the hole, plus the empty level's own energy, which in a metal is counted from the Fermi level. That holds a constant of the absorber's PAW file, so only differences between crystals have meaning. The absorbing atom can have a fuller PAW file than the others, with its hole or without, so one supercell's energy and count of electrons can differ from one absorbing element to the next. The holes are made on sites that are picked to differ in the ground state's core levels and in neighbours, and each stands for the sites that are most like it in both. Quadrupole transitions, spin–orbit coupling, vibrations, multiplets and the hole's lifetime are left out.

Ordering of polymorph F1: F1-1, Cm, 24 atoms, standing for orderings with 81% of the polymorph's weight at 300 K. Taken as metals: Er3Bi8Sb, Er3Bi2Sb, Bi. The 4f shell of Er is frozen in the core, without spin.

For reference, Er3Bi2Sb and Bi are relaxed in the same way and put through the same calculation. They made up the lowest mixture of competing phases at 0 K in the learned potential of the structure search. DFT may favour another mixture, so a sample that split could hold other phases, with other spectra.

## Er3Bi8Sb, polymorph F1, ordering F1-1

Within 0.02 Å its space group is Cm, and its cell of 24 atoms has these vectors in Å, which fix x, y and z: a₁ = (0.0000, 4.2511, 0.0000); a₂ = (-1.2635, 0.0000, 10.3084); a₃ = (16.8505, -2.1255, -0.0395). Each atom's number in VASP's tables for this cell (a supercell has its own), its site and its fractional coordinates are:

```
  1 Sb1   0.87614 0.89361 0.75229
  2 Sb2   0.32736 0.19952 0.65471
  3 Er1   0.53087 0.98638 0.06174
  4 Er2   0.41439 0.73096 0.82878
  5 Er3   0.89276 0.20241 0.78552
  6 Er4   0.78926 0.36216 0.57852
  7 Er5   0.31056 0.89083 0.62112
  8 Er6   0.67292 0.10828 0.34584
  9 Bi1   0.88572 0.50257 0.77144
 10 Bi2   0.44131 0.04861 0.88262
 11 Bi3   0.52909 0.63447 0.05819
 12 Bi4   0.61498 0.80115 0.22995
 13 Bi5   0.99641 0.20504 0.99281
 14 Bi6   0.98671 0.79180 0.97342
 15 Bi7   0.44362 0.41728 0.88724
 16 Bi8   0.58918 0.28777 0.17837
 17 Bi9   0.10629 0.57253 0.21258
 18 Bi10  0.67418 0.45937 0.34836
 19 Bi11  0.75981 0.67572 0.51962
 20 Bi12  0.21710 0.30070 0.43420
 21 Bi13  0.20667 0.88810 0.41334
 22 Bi14  0.10171 0.06054 0.20343
 23 Bi15  0.76207 0.04434 0.52414
 24 Bi16  0.31778 0.59099 0.63555
```

| Site | Atoms in the cell | Neighbours (within 1.2 times either atom's nearest, as they are or scaled by covalent radii, with no atom but hydrogen between; a cation among anions lists only those) |
| --- | --- | --- |
| Sb1 | 1 | 5 Er at 3.06–3.19 Å; 2 Bi at 3.32 Å |
| Sb2 | 1 | 5 Er at 3.06–3.19 Å; 2 Bi at 3.33 Å |
| Er1 | 1 | 10 Bi at 3.16–3.65 Å; 2 Er at 4.25 Å |
| Er2 | 1 | 2 Sb at 3.09 Å; 7 Bi at 3.24–3.52 Å; 3 Er at 4.05–4.25 Å; 1 Bi at 4.11 Å |
| Er3 | 1 | 3 Sb at 3.06–3.19 Å; 6 Bi at 3.16–3.49 Å; 1 Er at 4.04 Å |
| Er4 | 1 | 2 Sb at 3.09 Å; 7 Bi at 3.23–3.52 Å; 3 Er at 4.04–4.25 Å; 1 Bi at 4.13 Å |
| Er5 | 1 | 3 Sb at 3.06–3.19 Å; 6 Bi at 3.15–3.50 Å; 1 Er at 4.05 Å |
| Er6 | 1 | 10 Bi at 3.16–3.64 Å |
| Bi1 | 1 | 4 Bi at 3.09–3.34 Å; 4 Er at 3.16–3.39 Å |
| Bi2 | 1 | 2 Bi at 3.14 Å; 4 Er at 3.16–3.31 Å; 2 Sb at 3.32 Å |
| Bi3 | 1 | 6 Bi at 3.13–3.48 Å; 1 Er at 3.65 Å; 1 Er at 4.11 Å |
| Bi4 | 1 | 7 Bi at 3.17–3.77 Å; 2 Er at 3.53–3.62 Å |
| Bi5 | 1 | 2 Bi at 3.14 Å; 3 Er at 3.42–3.49 Å; 4 Bi at 3.68–3.79 Å |
| Bi6 | 1 | 2 Bi at 3.13 Å; 4 Er at 3.17–3.24 Å |
| Bi7 | 1 | 5 Bi at 3.09–3.68 Å; 3 Er at 3.39–3.52 Å |
| Bi8 | 1 | 3 Bi at 3.18–3.24 Å; 2 Er at 3.48–3.57 Å; 4 Bi at 3.63–3.79 Å |
| Bi9 | 1 | 8 Bi at 3.17–3.63 Å |
| Bi10 | 1 | 6 Bi at 3.15–3.44 Å; 1 Er at 3.64 Å; 1 Er at 4.13 Å |
| Bi11 | 1 | 5 Bi at 3.09–3.68 Å; 3 Er at 3.39–3.52 Å |
| Bi12 | 1 | 2 Bi at 3.15 Å; 4 Er at 3.16–3.23 Å |
| Bi13 | 1 | 2 Bi at 3.14 Å; 3 Er at 3.42–3.50 Å; 4 Bi at 3.68–3.77 Å |
| Bi14 | 1 | 4 Er at 3.20–3.22 Å; 4 Bi at 3.24–3.50 Å |
| Bi15 | 1 | 2 Bi at 3.14 Å; 4 Er at 3.16–3.31 Å; 2 Sb at 3.33 Å |
| Bi16 | 1 | 4 Bi at 3.09–3.34 Å; 4 Er at 3.15–3.40 Å |

Its holes are made in a supercell of 72 atoms, in which a hole's images lie at least 11.2 Å away. It has no gap, so the electron stays in the cell, at the Fermi level.

A hole in Sb1's 1s shell, on a 3×3×2 mesh. The settings with the hole are below, and then the last cycles without it and with it.

```
ENCUT = 450
LREAL = Auto
NBANDS = 254
ISMEAR = 0
SIGMA = 0.1
NELECT = 443.0
METAGGA = R2SCAN
ICORELEVEL = 2
CLNT = 1
CLN = 1
CLL = 0
CLZ = 1

       N       E                     dE             d eps       ncg     rms          rms(c)
DAV:   7    -0.360569056674E+04   -0.44761E-03   -0.35496E-03  8600   0.210E-01    0.114E-01
DAV:   8    -0.360569062706E+04   -0.60320E-04   -0.39049E-04  4985   0.102E-01
   1 F= -.36056906E+04 E0= -.36056515E+04  d E =-.782030E-01
the core state eigenenergies are
   1-  1s -30408.7113  2s  -4644.2044  2p  -4174.5216  3s   -913.1134  3p   -758.8030
       3d   -523.4584  4s   -146.1039  4p    -98.3430

       N       E                     dE             d eps       ncg     rms          rms(c)
DAV:  11    -0.337086856022E+04   -0.11879E-03   -0.80055E-04  6560   0.115E-01    0.180E-01
DAV:  12    -0.337086862633E+04   -0.66112E-04   -0.16838E-04  4130   0.862E-02
   1 F= -.33708686E+04 E0= -.33708352E+04  d E =-.668558E-01
```

The transitions use 1500 bands on a 4×3×3 mesh, and are amplified 4e+07 times. These are VASP's rows round the strongest, with the energy in eV on its own scale and ε₂ along xx, yy and zz, cut of the off-diagonal columns, which aren't used:

```
  30308.567979409279      0.144835360943      0.154598747493      0.175743048164
  30308.592796617861      0.152641025214      0.147821551565      0.195676770740
  30308.617613826445      0.157721026618      0.156687877002      0.222792400726
  30308.642431035027      0.160833974995      0.182799480781      0.248586365751
  30308.667248243608      0.161393001799      0.232392933814      0.271498600158
  30308.692065452189      0.156945029700      0.289551473249      0.290637950740
  30308.716882660770      0.147128382151      0.317540616620      0.300882806902
  30308.741699869352      0.131514231141      0.297906873967      0.292946539739
  30308.766517077933      0.112939613068      0.246155917726      0.261817773317
  30308.791334286514      0.099916153967      0.196847454956      0.224453296414
  30308.816151495099      0.095705459374      0.178542547600      0.206342746022
  30308.840968703680      0.095696127620      0.197757467985      0.217437539374
  30308.865785912261      0.097353432601      0.236538324189      0.246082734341
```

In the strongest row the mean of xx, yy and zz is 0.255, so before any further broadening σ = 30308.7 eV × (0.255/4e+07) × 2215 Å³/(ħc = 1973.3 eV Å) = 0.0217 Mb, as 1 Å² is 100 Mb. The table's scale differs from the bands' by a constant, and on theirs that row is at 10.29 eV.

With the PAW file's arbitrary constant, the hole changes the energy by (-3370.835) − (-3605.652) = 234.816 eV, and the lowest empty level is at 5.633 eV, with the Fermi level at 5.626. So on the scale with that constant, which isn't the photon's energy, the transitions begin at 234.823 eV. This site stands for Sb1, Sb2.

## Er3Bi2Sb, a competing phase

Within 0.02 Å its space group is P-3m1, and its cell of 6 atoms has these vectors in Å, which fix x, y and z: a₁ = (4.3790, 0.0000, 0.0000); a₂ = (-2.1895, 3.7924, 0.0000); a₃ = (0.0000, 0.0000, 10.6902). Each atom's number in VASP's tables for this cell (a supercell has its own), its site and its fractional coordinates are:

```
  1 Sb1   0.00000 0.00000 0.00000
  2 Er1   0.00000 0.00000 0.50000
  3 Er2   0.33333 0.66667 0.83772
  4 Er2   0.66667 0.33333 0.16228
  5 Bi1   0.66667 0.33333 0.66841
  6 Bi1   0.33333 0.66667 0.33159
```

| Site | Atoms in the cell | Neighbours (within 1.2 times either atom's nearest, as they are or scaled by covalent radii, with no atom but hydrogen between; a cation among anions lists only those) |
| --- | --- | --- |
| Sb1 | 1 | 6 Er at 3.07 Å |
| Er1 | 1 | 6 Bi at 3.10 Å |
| Er2 | 2 | 3 Sb at 3.07 Å; 3 Bi at 3.11 Å |
| Bi1 | 2 | 6 Er at 3.10–3.11 Å |

Its holes are made in a supercell of 42 atoms, in which a hole's images lie at least 11.6 Å away. It has no gap, so the electron stays in the cell, at the Fermi level.

A hole in Sb1's 1s shell, on a 3×4×3 mesh. The settings with the hole are below, and then the last cycles without it and with it.

```
ENCUT = 450
LREAL = Auto
NBANDS = 171
ISMEAR = 0
SIGMA = 0.1
NELECT = 305.0
METAGGA = R2SCAN
ICORELEVEL = 2
CLNT = 1
CLN = 1
CLL = 0
CLZ = 1

       N       E                     dE             d eps       ncg     rms          rms(c)
DAV:   7    -0.175801361427E+04   -0.46043E-04   -0.12169E-04  5274   0.826E-02    0.106E-02
DAV:   8    -0.175801361571E+04   -0.14399E-05   -0.26600E-05  4446   0.754E-02
   1 F= -.17580136E+04 E0= -.17579966E+04  d E =-.340958E-01
the core state eigenenergies are
   1-  1s -30409.3547  2s  -4644.8630  2p  -4175.1791  3s   -913.7740  3p   -759.4637
       3d   -524.1198  4s   -146.7612  4p    -98.9993

       N       E                     dE             d eps       ncg     rms          rms(c)
DAV:  11    -0.152291873018E+04   -0.37880E-04   -0.98648E-04  9360   0.166E-01    0.154E-01
DAV:  12    -0.152291874054E+04   -0.10357E-04   -0.24886E-04  5616   0.135E-01
   1 F= -.15229187E+04 E0= -.15229079E+04  d E =-.217351E-01
```

The transitions use 900 bands on a 4×4×4 mesh, and are amplified 4e+07 times. These are VASP's rows round the strongest, with the energy in eV on its own scale and ε₂ along xx, yy and zz, cut of the off-diagonal columns, which aren't used:

```
  30311.134437175861      0.640036585988      0.615397137699      0.416272575010
  30311.159268849067      0.657117357477      0.584690573677      0.405216573532
  30311.184100522274      0.629992851169      0.529519023246      0.413703385678
  30311.208932195481      0.675130376704      0.503558888714      0.549083357241
  30311.233763868688      0.819087274548      0.593108110016      0.807078803104
  30311.258595541894      0.958340704534      0.807497784860      0.991483479226
  30311.283427215101      1.030736160027      1.030026968242      0.945806735253
  30311.308258888308      1.066441355499      1.151865103622      0.758824127536
  30311.333090561515      1.113017381534      1.204991268293      0.617323121699
  30311.357922234722      1.178186045004      1.229149157249      0.584994722945
  30311.382753907925      1.177621736661      1.173597075952      0.603378510399
  30311.407585581132      1.034492038504      1.046902021098      0.611243294684
  30311.432417254338      0.833787081535      0.937149122890      0.604619274735
```

In the strongest row the mean of xx, yy and zz is 1, so before any further broadening σ = 30311.3 eV × (1/4e+07) × 1243 Å³/(ħc = 1973.3 eV Å) = 0.0478 Mb, as 1 Å² is 100 Mb. The table's scale differs from the bands' by a constant, and on theirs that row is at 12.86 eV.

With the PAW file's arbitrary constant, the hole changes the energy by (-1522.908) − (-1757.997) = 235.089 eV, and the lowest empty level is at 5.135 eV, with the Fermi level at 5.123. So on the scale with that constant, which isn't the photon's energy, the transitions begin at 235.101 eV. This site stands for Sb1.

## Bi, a competing phase

Within 0.02 Å its space group is R-3m, and its cell of 2 atoms has these vectors in Å, which fix x, y and z: a₁ = (-2.2658, 3.9245, 0.0000); a₂ = (2.2658, 3.9245, 0.0000); a₃ = (-2.2658, -1.3082, -4.0068). Each atom's number in VASP's tables for this cell (a supercell has its own), its site and its fractional coordinates are:

```
  1 Bi1   0.23311 0.53378 0.30067
  2 Bi1   0.76689 0.46623 0.69934
```

| Site | Atoms in the cell | Neighbours (within 1.2 times either atom's nearest, as they are or scaled by covalent radii, with no atom but hydrogen between; a cation among anions lists only those) |
| --- | --- | --- |
| Bi1 | 2 | 3 Bi at 3.07 Å; 3 Bi at 3.56 Å |

Its holes are made in a supercell of 28 atoms, in which a hole's images lie at least 10.6 Å away. It has no gap, so the electron stays in the cell, at the Fermi level.

## The spectra

Each is the mean over directions and sites, broadened by a Gaussian of 0.7 eV and a Lorentzian of 0.4 eV. Energies are counted from where the reference's curve first reaches half its greatest height. Two crystals' maxima need not be the same features. So the reference's whole curve is moved, in steps of 0.01 eV up to 4 either way, and scaled, until it fits the other best by least squares, leaving out the last 4 eV. The misfit is the root mean square of what is left, as a share of the curve's own, and the shift is given only where that is under 15%. Transitions are kept up to 20 eV above the lowest empty level, or until bands run out, so an edge with weak low states ends soon after its main peak. A charged cell's images would raise a tightly bound final state by their energy and lower a free one by as much, so they aren't corrected for. The error bar is the largest of the difference between two crystals' image energies, the fit's own uncertainty, taken as half the range of shifts whose misfit is within a tenth of the best, and the spectra's step of 0.05 eV. Er's edge in Er3Bi8Sb wasn't calculated. Bi's edge in Er3Bi8Sb wasn't calculated. In F1-1 these sites' edges stand in for their element's other sites: Sb1 (of 2 sites).

### Sb

The curves' zero, the half height of Er3Bi2Sb's, lies at 242.17 eV on the scale with the file's constant. The cross-sections are in Mb per atom.

| Energy (eV) | Er3Bi8Sb (F1) | Er3Bi2Sb |
| --- | --- | --- |
| -10.35 | 0.0000488 | 0.0000279 |
| -10.10 | 0.000059 | 0.0000348 |
| -9.85 | 0.0000713 | 0.0000434 |
| -9.60 | 0.000086 | 0.0000532 |
| -9.35 | 0.000105 | 0.000066 |
| -9.10 | 0.000129 | 0.0000828 |
| -8.85 | 0.000162 | 0.000103 |
| -8.60 | 0.00021 | 0.000127 |
| -8.35 | 0.000285 | 0.000159 |
| -8.10 | 0.000425 | 0.000211 |
| -7.85 | 0.000699 | 0.000307 |
| -7.60 | 0.00118 | 0.000488 |
| -7.35 | 0.00182 | 0.000768 |
| -7.10 | 0.00251 | 0.00109 |
| -6.85 | 0.00312 | 0.00144 |
| -6.60 | 0.00356 | 0.00183 |
| -6.35 | 0.00385 | 0.00231 |
| -6.10 | 0.00421 | 0.00286 |
| -5.85 | 0.0048 | 0.00342 |
| -5.60 | 0.00553 | 0.00393 |
| -5.35 | 0.00618 | 0.00439 |
| -5.10 | 0.00667 | 0.00489 |
| -4.85 | 0.00711 | 0.0055 |
| -4.60 | 0.00753 | 0.00622 |
| -4.35 | 0.00787 | 0.00698 |
| -4.10 | 0.00821 | 0.00776 |
| -3.85 | 0.00873 | 0.00862 |
| -3.60 | 0.00955 | 0.0096 |
| -3.35 | 0.0107 | 0.0104 |
| -3.10 | 0.0121 | 0.0104 |
| -2.85 | 0.0134 | 0.00965 |
| -2.60 | 0.0144 | 0.00877 |
| -2.35 | 0.0148 | 0.00812 |
| -2.10 | 0.0145 | 0.00775 |
| -1.85 | 0.0137 | 0.00763 |
| -1.60 | 0.0125 | 0.00786 |
| -1.35 | 0.0111 | 0.00839 |
| -1.10 | 0.0101 | 0.00893 |
| -0.85 | 0.0095 | 0.0092 |
| -0.60 | 0.00903 | 0.00926 |
| -0.35 | 0.00857 | 0.00969 |
| -0.10 | 0.0082 | 0.0114 |
| +0.15 | 0.00793 | 0.0152 |
| +0.40 | 0.00774 | 0.0203 |
| +0.65 | 0.0078 | 0.0241 |
| +0.90 | 0.00813 | 0.0245 |
| +1.15 | 0.00858 | 0.0217 |
| +1.40 | 0.00899 | 0.0182 |
| +1.65 | 0.00931 | 0.0154 |
| +1.90 | 0.00959 | 0.0138 |
| +2.15 | 0.00997 | 0.013 |
| +2.40 | 0.0105 | 0.0124 |
| +2.65 | 0.011 | 0.0118 |
| +2.90 | 0.0113 | 0.0107 |
| +3.15 | 0.0113 | 0.00937 |
| +3.40 | 0.0112 | 0.0081 |
| +3.65 | 0.011 | 0.00721 |
| +3.90 | 0.0109 | 0.0068 |
| +4.15 | 0.0108 | 0.00675 |
| +4.40 | 0.0106 | 0.00682 |
| +4.65 | 0.0101 | 0.00701 |
| +4.90 | 0.00954 | 0.00738 |
| +5.15 | 0.00898 | 0.00768 |
| +5.40 | 0.00855 | 0.00748 |
| +5.65 | 0.00832 | 0.00664 |
| +5.90 | 0.00821 | 0.00556 |
| +6.15 | 0.00809 | 0.00474 |
| +6.40 | 0.00787 | 0.00437 |
| +6.65 | 0.00764 | 0.00433 |
| +6.90 | 0.00751 | 0.00451 |
| +7.15 | 0.00746 | 0.0049 |
| +7.40 | 0.00736 | 0.00546 |
| +7.65 | 0.00716 | 0.00608 |
| +7.90 | 0.00701 | 0.00665 |
| +8.15 | 0.00699 | 0.00716 |
| +8.40 | 0.00704 | 0.00758 |
| +8.65 | 0.00707 | 0.0079 |
| +8.90 | 0.00705 | 0.00817 |
| +9.15 | 0.00699 | 0.00833 |
| +9.40 | 0.00687 | 0.00834 |
| +9.65 | 0.00667 | 0.00835 |
| +9.90 | 0.00646 | 0.00852 |
| +10.15 | 0.00632 | 0.00871 |
| +10.40 | 0.00625 | 0.0087 |
| +10.65 | 0.0062 | 0.00853 |
| +10.90 | 0.00615 | 0.00833 |
| +11.15 | 0.00611 | 0.00808 |
| +11.40 | 0.00608 | 0.00763 |
| +11.65 |  | 0.00696 |

| Element | Phase | Reference | Up to five most prominent maxima, in eV (height in Mb) | Misfit to the reference (%) | Shift that aligns them (eV) |
| --- | --- | --- | --- | --- | --- |
| Sb | Er3Bi8Sb (F1) | Er3Bi2Sb | -2.3 (0.0148), +3.0 (0.0113) | 40.3 | shapes differ |
| Sb | Er3Bi2Sb | Er3Bi2Sb | -3.2 (0.0105), +0.8 (0.0248), +5.2 (0.00769), +10.2 (0.00873) | the reference |  |

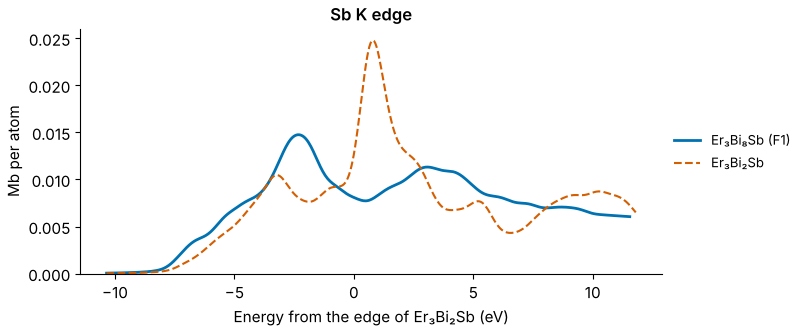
The K edges of a powder of Er3Bi8Sb (F1) and of its competing phases, with a whole core hole, in r²SCAN. Lines are broadened by a Gaussian of 0.7 eV and a Lorentzian of 0.4 eV. The hole's lifetime isn't included, and would blur a heavy element's edge much more.

## Wall times

Each is the whole time from the start to the converged result. Like runs can differ several times over from one machine to another.

```
VASP, r²SCAN, ground state, a hole in Sb1's 1s and its K edge, Er3Bi8Sb (F1-1), 72 atoms, 450 eV, 3×3×2 k-points, then 1500 bands on 4×3×3: 51.5 min on 60 virtual CPU cores (AMD EPYC)
VASP, r²SCAN, ground state, a hole in Sb1's 1s and its K edge, Er3Bi2Sb, 42 atoms, 450 eV, 3×4×3 k-points, then 900 bands on 4×4×4: 45.0 min on 60 virtual CPU cores (AMD EPYC)
```
